# The vibrations of V3Sn5ClO12

The nominal charges in V3Sn5ClO12 are V +5, Sn +2, Cl -1 and O -2. These are the harmonic vibrations of its low states, in a learned interatomic potential.

## S1, at 0.0 meV/atom

Harmonic phonons, in a supercell of 126 atoms: the mean frequency is 10.62 THz and the highest 22.82 THz.
At the few wave vectors tested for instability, no mode lies below 0.3i THz.
The zero-point energy is 65.9 meV/atom. The vibrational free energy is 37.8 meV/atom at 300 K and -172.5 at 900 K, with entropies of 2.38 and 5.33 k per atom.

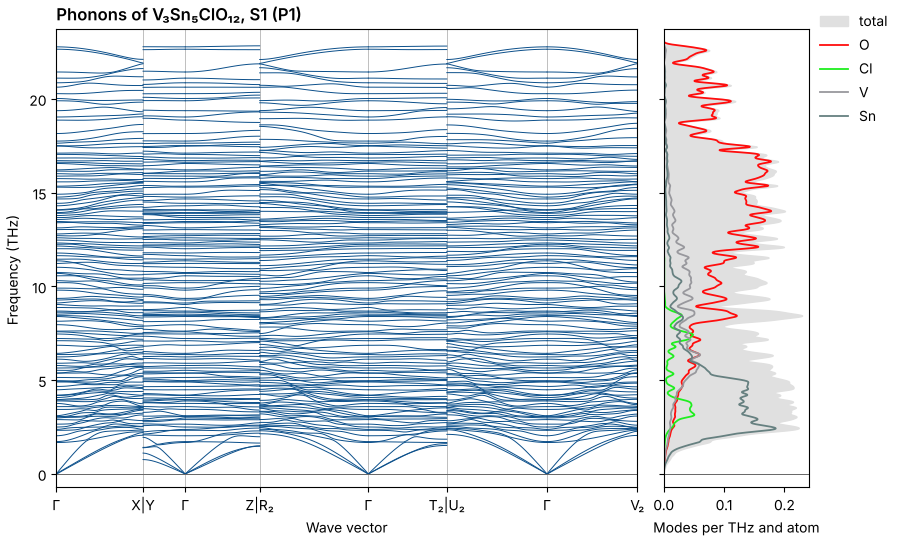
The phonon dispersion of S1, the lowest state, and its density of states by element, from finite displacements in a supercell of 1344 atoms in the learned potential, with no splitting of longitudinal and transverse optical modes at Γ. No branch is imaginary. The top tenth of the frequency range, which ends near 22.8 THz, is 95% O by kinetic energy, and the lowest 15% of the modes are 72% Sn.

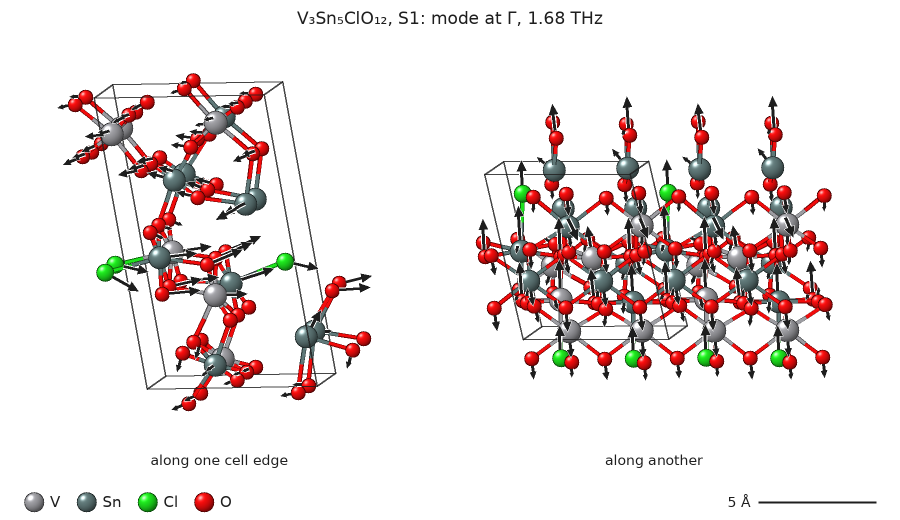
The lowest optical mode at Γ, in S1: 1.68 THz (56 cm⁻¹). By kinetic energy it is 66% Sn, 14% O and 13% V. The arrows give the atoms' displacements, much enlarged and seen along two edges of the cell. Those under 15% of the largest are left out.

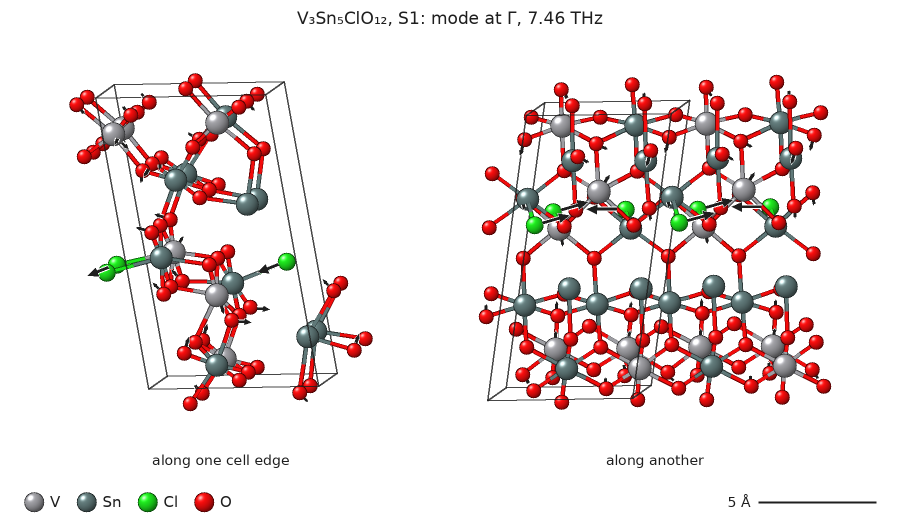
The mode at Γ in which Cl carries most of the motion, in S1: 7.46 THz (249 cm⁻¹). By kinetic energy it is 68% Cl, 16% V and 13% O. The arrows give the atoms' displacements, much enlarged and seen along two edges of the cell. Those under 15% of the largest are left out.

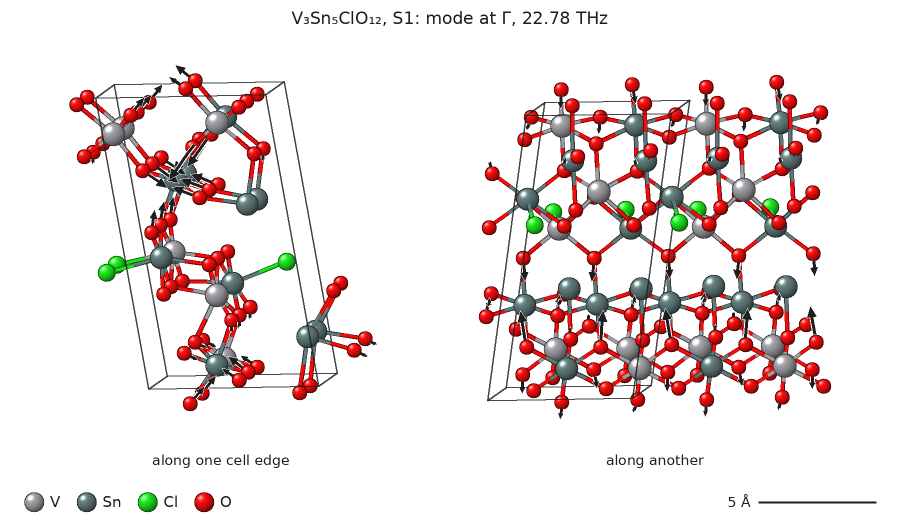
The highest mode at Γ, in S1: 22.78 THz (760 cm⁻¹). By kinetic energy it is 95% O. The arrows give the atoms' displacements, much enlarged and seen along two edges of the cell. Those under 15% of the largest are left out.

## S69, at +6.7 meV/atom

Harmonic phonons, in a supercell of 84 atoms: the mean frequency is 10.61 THz and the highest 29.79 THz.
This small supercell only interpolates most wave vectors, so imaginary modes in it are weak evidence of instability. They came out at q = (0, 0.5, 0), 0.72i THz (its cell is too large to follow).
The zero-point energy is 65.8 meV/atom. The vibrational free energy is 37.2 meV/atom at 300 K and -174.4 at 900 K, with entropies of 2.41 and 5.35 k per atom.

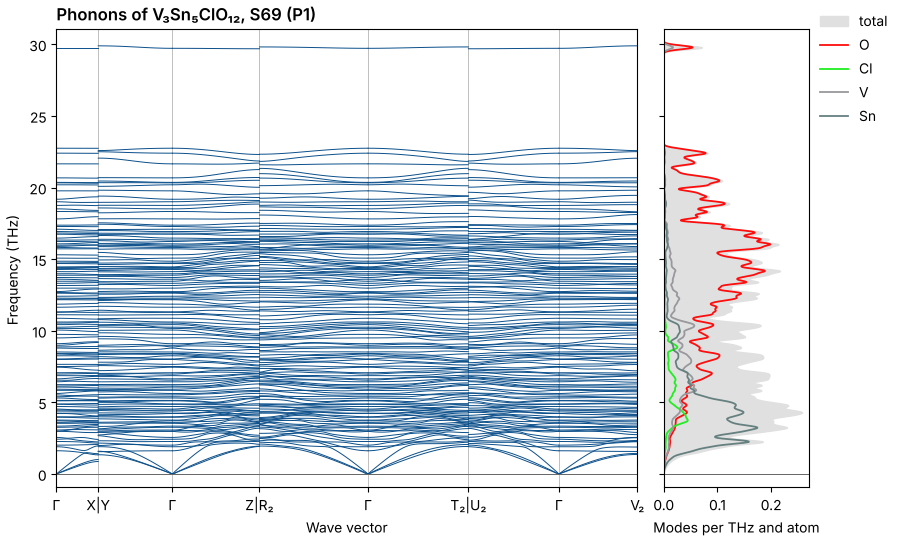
The phonon dispersion of S69, at +6.7 meV/atom, and its density of states by element, from finite displacements in a supercell of 1344 atoms in the learned potential, with no splitting of longitudinal and transverse optical modes at Γ. No branch is imaginary. The search's smaller supercell had given 0.72i THz at q = (0, 0.5, 0), which this one doesn't bear out. The top tenth of the frequency range, which ends near 29.9 THz, is 76% O and 24% V by kinetic energy, and the lowest 15% of the modes are 73% Sn.
